# Growing a film: the amorphous limit and substrates: Cs2KZn6H12Au3N6O30, polymorph F1

The nominal charges in Cs2KZn6H12Au3N6O30 are Cs +1, K +1, Zn +2, H +1, Au +1, N +5 and O -2.

Five copies of S1, of 120 atoms each, were melted in the learned potential at 2000 K, which is superheated and no melting point, and held there for 8 ps. Each liquid was relaxed as it stood, and also cooled from 1500 to 400 K at 34.4 K/ps and then relaxed.

To melt it, the crystal was expanded and heated in steps. The slowest element's mean square displacement in each step, as the median of the five, and then in each held liquid over its second half:
```
1200 K  0.86 Å²
1600 K  1.37 Å²
2000 K  4.87 Å²
in the liquids: 8.2 13.8 6.2 11.0 7.6 Å²
```

Energies in meV/atom at 0 K. Strongest Bragg peak (S1 has 0.29; above 0.5 not counted as a glass, a test that a recrystallised sample would pass here). Share of the nominal anions bonded to another one.
```
melt  quench   E - E(S1)  V/V(S1)  Bragg peak  paired anions
   1  at once      +39.3     1.02        0.11           0.00
   2  at once      +60.4     1.04        0.10           0.00
   3  at once      +50.1     1.08        0.13           0.00
   4  at once      +45.6     1.08        0.14           0.00
   5  at once      +51.7     1.07        0.16           0.00
   1  cooled       +20.8     1.03        0.13           0.00
   2  cooled       +33.2     1.09        0.14           0.00
   3  cooled       +21.7     1.06        0.14           0.00
   4  cooled       +22.0     1.09        0.12           0.00
   5  cooled       +25.0     1.13        0.15           0.00
at once: 5 glasses, lowest +39.3, mean +49.4, standard deviation 7.8
cooled: 5 glasses, lowest +20.8, mean +24.5, standard deviation 5.1
```

The samples are small and were cooled in picoseconds, so a real amorphous film would lie lower, and the limit is an upper bound. The standard deviation is between melts, and leaves out the error of the potential. Only lattices were compared, with nothing calculated of the interface or of reactions at it. Matches in large cells often arise by chance.

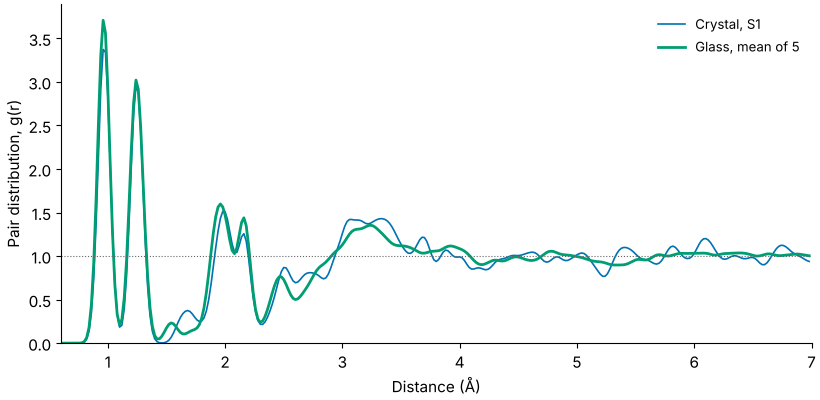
The pair distribution of all atoms in S1 and in the cooled glasses, broadened by 0.05 Å.

Each close polymorph's matches follow. Planes are indexed in the conventional cell on the first line, and a positive strain stretches the film.

```
F1: P1, a b c 8.502 8.554 11.578, angles 97.3 97.1 112.2, from DFT, at this ordering's positions with shared sites taken as one
substrate  face        film plane  cells, film:substrate  area (Å²)  film's strains (%)
Au         (1 1 1)     (1 0 -1)                     1:15      109.3  +2.60 -1.52
SrTiO3     (1 1 0)     (1 -1 0)                      1:5      107.4  +2.62 -2.46
MgO        (0 0 1)     (0 1 -1)                     1:12      105.2  +0.51 -2.79
Cu         (1 1 1)     (1 0 -1)                     1:20      109.8  +2.82 -1.31
substrates that match: 4 of 29
```

```
S16: P1, a b c 8.285 9.060 11.402, angles 75.9 85.5 63.7, from DFT
substrate  face        film plane  cells, film:substrate  area (Å²)  film's strains (%)
InP        (0 0 1)     (0 0 1)                       1:4       69.3  +2.78 +0.24
Cu         (1 1 1)     (1 1 1)                      1:20      109.8  -0.56 -1.82
AlN        (0 0 0 1)   (0 1 0)                      1:11       91.6  -0.00 -2.70
substrates that match: 3 of 29
```

```
F2: P1, a b c 8.167 8.166 12.541, angles 90.6 103.5 112.4, from DFT, at this ordering's positions with shared sites taken as one
substrate  face        film plane  cells, film:substrate  area (Å²)  film's strains (%)
InP        (0 0 1)     (1 0 0)                       1:6      104.0  +2.05 -0.53
SiC        (0 0 0 1)   (1 0 -1)                     1:13      106.4  +2.19 -0.98
MgO        (0 0 1)     (1 0 0)                      1:12      105.2  +2.65 +0.05
AlN        (0 0 0 1)   (0 1 0)                      1:12      100.0  +2.67 -2.24
LiF        (0 0 1)     (0 1 -1)                     1:14      110.7  +2.22 -2.63
CdTe       (1 1 1)     (1 -1 0)                      1:6      110.6  +2.35 -2.91
substrates that match: 6 of 29
```

```
S22: P1, a b c 8.383 8.617 11.830, angles 95.7 97.5 116.8, from DFT
substrate  face        film plane  cells, film:substrate  area (Å²)  film's strains (%)
CaF2       (0 0 1)     (0 1 0)                       1:7      102.5  +2.68 +1.57
Pt         (1 1 1)     (0 1 0)                      1:15      100.2  +2.69 -0.71
AlN        (0 0 0 1)   (0 1 -1)                     1:13      108.3  +2.94 -2.12
Au         (1 1 1)     (1 0 -1)                     1:15      109.3  +2.95 -2.46
SiC        (0 0 0 1)   (0 1 -1)                     1:13      106.4  +2.02 -2.99
substrates that match: 5 of 29
```

```
S23: P1, a b c 7.916 8.320 12.934, angles 97.3 94.2 115.7, from DFT
substrate  face        film plane  cells, film:substrate  area (Å²)  film's strains (%)
ZnO        (0 0 0 1)   (1 -1 0)                     1:12      108.5  -0.06 -1.18
substrates that match: 1 of 29
```

```
F3: P1, a b c 8.197 8.371 12.202, angles 79.0 88.7 66.9, from DFT, at this ordering's positions with shared sites taken as one
substrate  face        film plane  cells, film:substrate  area (Å²)  film's strains (%)
SiC        (0 0 0 1)   (0 1 1)                      1:13      106.4  +0.13 -0.87
AlN        (0 0 0 1)   (0 1 1)                      1:13      108.3  +1.02 +0.01
LiF        (0 0 1)     (1 0 -1)                     1:15      118.6  +2.04 +0.77
CdTe       (1 1 1)     (1 1 0)                       1:6      110.6  +2.10 -1.65
ZnO        (0 0 0 1)   (1 0 -1)                     1:13      117.5  +2.26 -0.39
substrates that match: 5 of 29
```

```
S26: P1, a b c 7.810 8.276 13.000, angles 97.7 93.5 114.5, from DFT
substrate  face        film plane  cells, film:substrate  area (Å²)  film's strains (%)
ZnO        (0 0 0 1)   (1 -1 0)                     1:12      108.5  -0.53 -2.02
GaAs       (1 1 1)     (0 1 -1)                      1:8      110.6  +2.82 -0.36
Ge         (1 1 1)     (0 1 -1)                      1:8      110.7  +2.90 -0.28
substrates that match: 3 of 29
```

```
S34: P1, a b c 7.893 8.459 12.807, angles 98.7 93.1 116.1, from DFT
substrate  face        film plane  cells, film:substrate  area (Å²)  film's strains (%)
ZnO        (0 0 0 1)   (1 -1 0)                     1:12      108.5  +1.11 -1.36
NdGaO3     (1 0 1)     (0 0 1)                       2:2      119.2  +2.04 -2.55
substrates that match: 2 of 29
```

```
S113: P1, a b c 8.797 8.802 11.566, angles 85.8 89.5 60.3, from DFT
substrate  face        film plane  cells, film:substrate  area (Å²)  film's strains (%)
LiNbO3     (0 0 0 1)   (0 0 1)                       1:3       68.0  +0.83 +0.27
MgO        (1 1 1)     (0 0 1)                       1:9       68.3  +1.07 +0.52
Cu         (1 1 1)     (0 0 1)                      1:12       65.9  -0.74 -1.29
BaF2       (1 1 1)     (0 0 1)                       1:4       65.8  -0.77 -1.31
Au         (1 1 1)     (0 0 1)                       1:9       65.6  -0.95 -1.49
LiF        (0 0 1)     (1 0 0)                      1:13      102.8  +1.07 +0.18
substrates that match: 9 of 29, the first 6 shown
```

```
S159: P1, a b c 8.671 8.741 11.825, angles 94.7 92.4 117.7, from DFT
substrate  face        film plane  cells, film:substrate  area (Å²)  film's strains (%)
LiF        (0 0 1)     (1 0 0)                      1:13      102.8  +1.79 -1.95
ZnO        (0 0 0 1)   (0 1 0)                      1:11       99.4  -0.92 -2.04
Cu         (1 1 1)     (1 -1 0)                     1:19      104.3  +1.43 -2.81
KCl        (0 0 1)     (0 1 -1)                      1:6      116.5  +1.82 -1.35
MgF2       (1 1 0)     (1 0 -1)                      1:6      118.1  +2.03 -1.72
BaF2       (0 0 1)     (0 1 -1)                      1:6      114.1  +0.77 -2.37
substrates that match: 6 of 29
```

```
S142: P1, a b c 7.541 9.474 11.884, angles 90.5 96.2 109.2, from DFT
substrate  face        film plane  cells, film:substrate  area (Å²)  film's strains (%)
Pt         (1 1 1)     (0 0 1)                      1:10       66.8  +1.73 -2.63
Au         (1 1 1)     (0 1 -1)                     1:15      109.3  +2.42 -2.22
Cu         (1 1 1)     (0 1 1)                      1:21      115.3  +2.40 -1.48
substrates that match: 3 of 29
```

```
S218: P1, a b c 7.568 9.558 11.741, angles 90.3 95.9 108.9, from DFT
substrate  face        film plane  cells, film:substrate  area (Å²)  film's strains (%)
Au         (1 1 1)     (0 1 -1)                     1:15      109.3  +2.43 -2.51
Cu         (1 1 1)     (0 1 1)                      1:21      115.3  +2.76 -1.59
substrates that match: 2 of 29
```

Those substrates' conventional cells, in Å, as relaxed in r²SCAN+rVV10:
```
Au       Fm-3m     4.103 4.103 4.103
SrTiO3   Pm-3m     3.897 3.897 3.897
MgO      Fm-3m     4.187 4.187 4.187
Cu       Fm-3m     3.561 3.561 3.561
InP      F-43m     5.887 5.887 5.887
AlN      P6_3mc    3.101 3.101 4.969
SiC      P6_3mc    3.074 3.074 10.063
LiF      Fm-3m     3.977 3.977 3.977
CdTe     F-43m     6.523 6.523 6.523
CaF2     Fm-3m     5.413 5.413 5.413
Pt       Fm-3m     3.929 3.929 3.929
ZnO      P6_3mc    3.231 3.231 5.201
GaAs     F-43m     5.649 5.649 5.649
Ge       Fd-3m     5.654 5.654 5.654
NdGaO3   Pnma      5.504 7.711 5.429
LiNbO3   R3c       5.115 5.115 13.844
BaF2     Fm-3m     6.166 6.166 6.166
KCl      Fm-3m     6.230 6.230 6.230
MgF2     P4_2/mnm  4.595 4.595 3.030
```
